# The electronic properties of each polymorph of Ba5MgZnFeAgBr18

The nominal charges in Ba5MgZnFeAgBr18 are Ba +2, Mg +2, Zn +2, Fe +2, Ag +2 and Br -1. A search with a learned interatomic potential found its low states, of which a few were chosen to stand for the rest. The states were relaxed in DFT (VASP 6.6.1, r²SCAN+rVV10, PAW, a cutoff of 600 eV, no spin-orbit coupling and no U), keeping their symmetry. They were picked by the potential's energies, as the lowest states of the close polymorphs and of some unlike ones, with samples of the orderings, so some low states are left out. The relaxations used a coarser k-mesh than the final energies and bands. Spins started parallel, so other magnetic orders weren't tried here. A structure is given by its space group, its conventional cell in Å and degrees, and one atom of each site, with its Wyckoff position and fractional coordinates. Wave vectors and meshes refer to the primitive cell that was calculated, which isn't always the one printed. An atom's neighbours are those within 1.2 times the distance of its nearest, with each distance scaled by the two atoms' covalent radii, and any within the sum of those radii.

The states, with their space group (at a looser tolerance than in the listed structures), their energy in meV per atom above the lowest in DFT and in the learned potential, their volume in Å³/atom, and their r²SCAN+rVV10 gap in eV:
F3-1 (one ordering of polymorph F1), P1: 0.0, 0.0, 30.86, 1.00, spin-polarised
F1-1 (one ordering of polymorph F1), P1: 0.0, 0.0, 30.87, 1.00, spin-polarised
F1-3 (an ordering of polymorph F1), P1: +2.7, +2.7, 30.70, 1.02, spin-polarised
S23 (an ordered state), P1: +5.4, +4.2, 31.19, 0.70, spin-polarised
F2-1 (one ordering of polymorph F2), P1: +5.5, +2.7, 31.49, 0.99, spin-polarised
F3-6 (an ordering of polymorph F1), P1: +6.3, +4.5, 30.90, 0.78, spin-polarised
F1-6 (an ordering of polymorph F1), P1: +6.3, +4.5, 30.84, 0.80, spin-polarised
F2-2 (an ordering of polymorph F2), P1: +6.5, +2.9, 31.52, 0.94, spin-polarised
S32 (an ordered state), P1: +7.5, +5.0, 31.58, 1.05, spin-polarised
F2-5 (an ordered state), P1: +7.7, +4.6, 31.29, 0.73, spin-polarised
S25 (an ordered state of polymorph F2-5), P1: +7.7, +4.6, 31.32, 0.73, spin-polarised
S27 (an ordered state of polymorph S40), P1: +7.7, +4.6, 31.74, 0.73, spin-polarised
S28 (an ordered state), P1: +8.1, +4.7, 31.49, 0.86, spin-polarised
S40 (an ordered state), P1: +8.1, +5.4, 32.07, 0.78, spin-polarised
F1-33 (an ordering of polymorph F1), P1: +8.3, +7.3, 30.83, 0.76, spin-polarised
S43 (an ordered state), P1: +9.0, +5.5, 31.44, 1.04, spin-polarised
S68 (an ordered state of polymorph F2-5), P1: +9.6, +7.1, 31.36, 0.85, spin-polarised
F2-14 (an ordering of polymorph F2), P1: +10.1, +7.7, 31.53, 0.75, spin-polarised
F2-18 (an ordered state, assigned to no polymorph), P1: +11.2, +8.1, 31.16, 0.83, spin-polarised
F1-SQS (a special quasirandom structure of polymorph F1), P1: +11.2, +17.6, 30.95, 0.30, not fully relaxed, spin-polarised
S147 (an ordered state), P1: +12.3, +10.0, 31.64, 0.55, spin-polarised
S104 (an ordered state), P1: +12.5, +8.6, 32.31, 1.01, spin-polarised
S193 (an ordered state), P1: +13.6, +11.0, 32.66, 0.84, spin-polarised
F2-67 (an ordering of polymorph F2), P1: +13.7, +10.8, 31.68, 0.72, spin-polarised
S361 (an ordered state), P1: +15.1, +13.8, 31.85, 0.87, spin-polarised
S348 (an ordered state of polymorph S361), P1: +15.3, +13.6, 31.80, 0.91, spin-polarised
S388 (an ordered state), P1: +17.9, +14.1, 32.47, 0.77, spin-polarised
S583 (an ordered state), P1: +19.0, +16.4, 32.22, 1.00, spin-polarised
S337 (an ordered state), P1: +19.8, +13.4, 33.22, 0.56, spin-polarised
F4-1 (an ordered state), P1: +32.8, +31.3, 33.02, 1.23, spin-polarised
F4-27 (an ordered state, assigned to no polymorph), P1: +42.7, +40.9, 32.71, 0.71, spin-polarised

The polymorphs in DFT, with the static energy of the lowest state calculated for each, in meV per atom above the lowest of all and then against the competing mixture:
F1: 0.0, +34.3
S23: +5.4, +39.7
F2: +5.5, +39.9
S32: +7.5, +41.8
F2-5: +7.7, +42.0
S40: +7.7, +42.0
S28: +8.1, +42.4
S43: +9.0, +43.3
S147: +12.3, +46.6
S104: +12.5, +46.8
S193: +13.6, +47.9
S361: +15.1, +49.4
S388: +17.9, +52.2
S583: +19.0, +53.3
S337: +19.8, +54.1
F4-1: +32.8, +67.1
Of the potential's leading polymorphs, S58 has no DFT result.
In static DFT Ba5MgZnFeAgBr18 lies 34.3 meV/atom above MgBr2, AgBr, BaBr2, BaZnBr4 and BaFe2Br8, which are DFT's lowest mixture of the solids that the potential put in a mixture at any temperature. With the potential's free energies shifted by DFT, the lowest polymorph with DFT and its free energy above the products in meV per atom are F1 at +34.1 at 100 K, F1 at +34.0 at 300 K, F1 at +33.8 at 450 K, F1 at +33.5 at 600 K and F1 at +40.1 at 900 K. On that basis, at 100, 300, 450 and 600 K Ba5MgZnFeAgBr18 is unstable, and would split into AgBr, BaBr2, BaFe2Br8, BaZnBr4 and MgBr2; at 900 K it is unstable, and would split into AgBr, BaBr2, BaZnBr4, MgBr2 and Fe2Br6 gas.

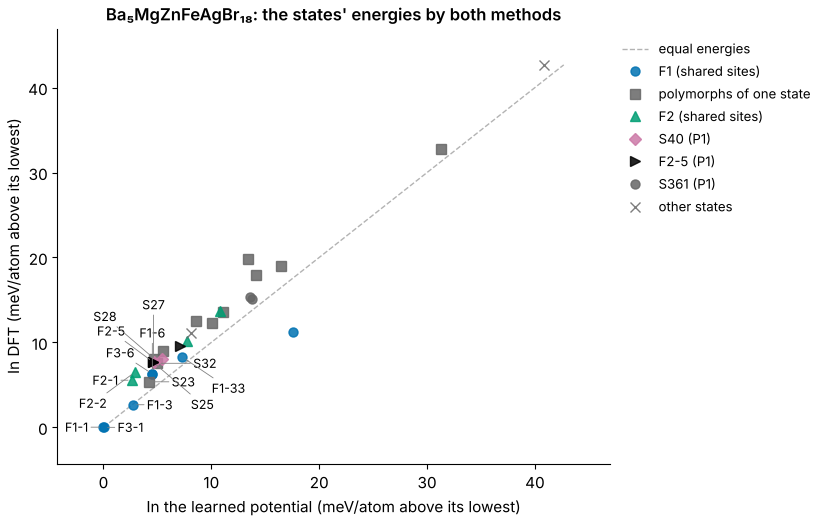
The static energies of the 31 states calculated in r²SCAN+rVV10 against the learned potential's, by polymorph. Both put F3-1 lowest. After a common shift the two differ by 2.0 meV/atom, as a root mean square.

## Each polymorph's properties

Each polymorph has its own properties, averaged over its own orderings and no others. An ordering's share is the potential's, for all the orderings that it stands for, times the Boltzmann factor of what DFT changes in the energy of its cell. Where one ordering's DFT energy is rough, its polymorph keeps the potential's shares, and DFT moves no weight. An error of 1 meV per atom in a large cell is several kT, so DFT's shares can fall on one ordering by chance, and the average under the potential's own shares follows in brackets. The spread is that over the orderings. The polymorphs' properties are for static structures, with no thermal expansion and no shift of the gap by vibrations.

Polymorph F1 at 100 K: F1-1 100%. That is 1.0 effective orderings, and the weights are the potential's.
volume: 30.87 Å³/atom, spread 0.00 (30.87)
r²SCAN+rVV10 gap: 1.001 eV
r²SCAN+rVV10 direct gap: 1.037 eV
net moment: 0.185 μB/atom
mean inverse hole mass: 0.15 per electron mass
mean inverse electron mass: 0.07 per electron mass

Polymorph F1 at 200 K: F1-1 100%. That is 1.0 effective orderings, and DFT moved under 0.05% of the weight.
volume: 30.87 Å³/atom, spread 0.01 (30.87)
r²SCAN+rVV10 gap: 1.001 eV, spread 0.001 (1.001)
r²SCAN+rVV10 direct gap: 1.037 eV
net moment: 0.185 μB/atom
mean inverse hole mass: 0.15 per electron mass, spread 0.00 (0.15)
mean inverse electron mass: 0.07 per electron mass, spread 0.00 (0.07)

Polymorph F1 at 450 K: F1-1 86%, F1-3 14%. That is 1.3 effective orderings, and DFT moved 1.8% of the weight.
volume: 30.85 Å³/atom, spread 0.06 (30.85)
r²SCAN+rVV10 gap: 1.003 eV, spread 0.012 (0.999)
r²SCAN+rVV10 direct gap: 1.036 eV, spread 0.011 (1.032)
net moment: 0.185 μB/atom
mean inverse hole mass: 0.15 per electron mass, spread 0.01 (0.15)
mean inverse electron mass: 0.07 per electron mass, spread 0.00 (0.07)

Polymorph F1 at 600 K: F1-1 69%, F1-3 28%, F1-6 1.3%, F1-33 1.1%. That is 1.8 effective orderings, and DFT moved 7.6% of the weight.
volume: 30.82 Å³/atom, spread 0.08 (30.82)
r²SCAN+rVV10 gap: 1.001 eV, spread 0.034 (0.985)
r²SCAN+rVV10 direct gap: 1.032 eV, spread 0.035 (1.014)
net moment: 0.185 μB/atom
mean inverse hole mass: 0.15 per electron mass, spread 0.01 (0.15)
mean inverse electron mass: 0.07 per electron mass, spread 0.01 (0.07)

Polymorph F1 at 750 K: F1-1 54%, F1-3 38%, F1-33 4.3%, F1-6 4.0%. That is 2.3 effective orderings, and DFT moved 14% of the weight.
volume: 30.80 Å³/atom, spread 0.08 (30.81)
r²SCAN+rVV10 gap: 0.990 eV, spread 0.063 (0.958)
r²SCAN+rVV10 direct gap: 1.018 eV, spread 0.065 (0.985)
net moment: 0.185 μB/atom
mean inverse hole mass: 0.14 per electron mass, spread 0.02 (0.14)
mean inverse electron mass: 0.07 per electron mass, spread 0.01 (0.06)

Polymorph F1 at 900 K: F1-3 42%, F1-1 40%, F1-33 10%, F1-6 7.8%. That is 2.8 effective orderings, and DFT moved 18% of the weight.
volume: 30.79 Å³/atom, spread 0.08 (30.80)
r²SCAN+rVV10 gap: 0.969 eV, spread 0.088 (0.929)
r²SCAN+rVV10 direct gap: 0.995 eV, spread 0.091 (0.953)
net moment: 0.185 μB/atom
mean inverse hole mass: 0.14 per electron mass, spread 0.02 (0.13)
mean inverse electron mass: 0.06 per electron mass, spread 0.02 (0.05)

Polymorph F1 at 1050 K: F1-3 41%, F1-1 30%, F1-33 17%, F1-6 11%. That is 3.3 effective orderings, and DFT moved 19% of the weight.
volume: 30.79 Å³/atom, spread 0.08 (30.80)
r²SCAN+rVV10 gap: 0.945 eV, spread 0.105 (0.904)
r²SCAN+rVV10 direct gap: 0.968 eV, spread 0.109 (0.926)
net moment: 0.185 μB/atom
mean inverse hole mass: 0.13 per electron mass, spread 0.03 (0.12)
mean inverse electron mass: 0.05 per electron mass, spread 0.02 (0.05)

Polymorph F1 at 1200 K: F1-3 38%, F1-33 25%, F1-1 23%, F1-6 14%. That is 3.6 effective orderings, and DFT moved 17% of the weight.
volume: 30.79 Å³/atom, spread 0.07 (30.81)
r²SCAN+rVV10 gap: 0.920 eV, spread 0.115 (0.883)
r²SCAN+rVV10 direct gap: 0.942 eV, spread 0.118 (0.904)
net moment: 0.185 μB/atom
mean inverse hole mass: 0.12 per electron mass, spread 0.03 (0.11)
mean inverse electron mass: 0.05 per electron mass, spread 0.02 (0.04)

Polymorph F1 at 1500 K: F1-33 39%, F1-3 30%, F1-6 18%, F1-1 14%. That is 3.4 effective orderings, and DFT moved 12% of the weight.
volume: 30.80 Å³/atom, spread 0.07 (30.81)
r²SCAN+rVV10 gap: 0.879 eV, spread 0.118 (0.852)
r²SCAN+rVV10 direct gap: 0.900 eV, spread 0.121 (0.872)
net moment: 0.185 μB/atom
mean inverse hole mass: 0.11 per electron mass, spread 0.03 (0.11)
mean inverse electron mass: 0.04 per electron mass, spread 0.03 (0.04)

Polymorph F1 at 1800 K: F1-33 50%, F1-3 23%, F1-6 18%, F1-1 8.7%. That is 2.9 effective orderings, and DFT moved 8.4% of the weight.
volume: 30.81 Å³/atom, spread 0.06 (30.81)
r²SCAN+rVV10 gap: 0.851 eV, spread 0.112 (0.832)
r²SCAN+rVV10 direct gap: 0.870 eV, spread 0.115 (0.851)
net moment: 0.185 μB/atom
mean inverse hole mass: 0.10 per electron mass, spread 0.03 (0.10)
mean inverse electron mass: 0.03 per electron mass, spread 0.02 (0.03)

Polymorph S23, which is taken as one ordered structure:
volume: 31.19 Å³/atom
r²SCAN+rVV10 gap: 0.701 eV
r²SCAN+rVV10 direct gap: 0.704 eV
net moment: 0.185 μB/atom
mean inverse hole mass: 0.05 per electron mass
mean inverse electron mass: 0.01 per electron mass

Polymorph F2 at 100 K: F2-1 100%. That is 1.0 effective orderings, and DFT moved 15% of the weight.
volume: 31.49 Å³/atom, spread 0.00 (31.50)
r²SCAN+rVV10 gap: 0.989 eV, spread 0.002 (0.982)
r²SCAN+rVV10 direct gap: 1.011 eV, spread 0.001 (1.008)
net moment: 0.185 μB/atom
mean inverse hole mass: 0.13 per electron mass, spread 0.00 (0.13)
mean inverse electron mass: 0.01 per electron mass, spread 0.00 (0.01)

Polymorph F2 at 200 K: F2-1 95%, F2-2 4.9%. That is 1.1 effective orderings, and DFT moved 27% of the weight.
volume: 31.50 Å³/atom, spread 0.01 (31.50)
r²SCAN+rVV10 gap: 0.987 eV, spread 0.012 (0.974)
r²SCAN+rVV10 direct gap: 1.010 eV, spread 0.008 (1.004)
net moment: 0.185 μB/atom
mean inverse hole mass: 0.13 per electron mass, spread 0.00 (0.13)
mean inverse electron mass: 0.01 per electron mass, spread 0.00 (0.02)

Polymorph F2 at 300 K: F2-1 85%, F2-2 14%, F2-14 1.1%. That is 1.3 effective orderings, and DFT moved 27% of the weight.
volume: 31.50 Å³/atom, spread 0.01 (31.51)
r²SCAN+rVV10 gap: 0.980 eV, spread 0.029 (0.969)
r²SCAN+rVV10 direct gap: 1.006 eV, spread 0.026 (1.002)
net moment: 0.185 μB/atom
mean inverse hole mass: 0.13 per electron mass, spread 0.01 (0.13)
mean inverse electron mass: 0.01 per electron mass, spread 0.01 (0.02)

Polymorph F2 at 450 K: F2-1 68%, F2-2 26%, F2-14 6.1%. That is 1.9 effective orderings, and DFT moved 23% of the weight.
volume: 31.50 Å³/atom, spread 0.01 (31.51)
r²SCAN+rVV10 gap: 0.962 eV, spread 0.058 (0.960)
r²SCAN+rVV10 direct gap: 0.991 eV, spread 0.057 (0.995)
net moment: 0.185 μB/atom
mean inverse hole mass: 0.13 per electron mass, spread 0.02 (0.13)
mean inverse electron mass: 0.02 per electron mass, spread 0.01 (0.02)

Polymorph F2 at 600 K: F2-1 54%, F2-2 32%, F2-14 14%. That is 2.5 effective orderings, and DFT moved 19% of the weight.
volume: 31.51 Å³/atom, spread 0.02 (31.51)
r²SCAN+rVV10 gap: 0.939 eV, spread 0.082 (0.947)
r²SCAN+rVV10 direct gap: 0.969 eV, spread 0.084 (0.983)
net moment: 0.185 μB/atom
mean inverse hole mass: 0.14 per electron mass, spread 0.03 (0.13)
mean inverse electron mass: 0.02 per electron mass, spread 0.01 (0.02)

Polymorph F2 at 750 K: F2-1 42%, F2-2 34%, F2-14 22%, F2-67 2.5%. That is 3.0 effective orderings, and DFT moved 17% of the weight.
volume: 31.52 Å³/atom, spread 0.03 (31.52)
r²SCAN+rVV10 gap: 0.914 eV, spread 0.098 (0.929)
r²SCAN+rVV10 direct gap: 0.944 eV, spread 0.102 (0.964)
net moment: 0.185 μB/atom
mean inverse hole mass: 0.14 per electron mass, spread 0.03 (0.14)
mean inverse electron mass: 0.02 per electron mass, spread 0.01 (0.02)

Polymorph F2 at 900 K: F2-1 33%, F2-2 33%, F2-14 28%, F2-67 6.0%. That is 3.3 effective orderings, and DFT moved 14% of the weight.
volume: 31.52 Å³/atom, spread 0.04 (31.52)
r²SCAN+rVV10 gap: 0.890 eV, spread 0.107 (0.908)
r²SCAN+rVV10 direct gap: 0.919 eV, spread 0.114 (0.942)
net moment: 0.185 μB/atom
mean inverse hole mass: 0.15 per electron mass, spread 0.04 (0.14)
mean inverse electron mass: 0.02 per electron mass, spread 0.01 (0.02)

Polymorph F2 at 1050 K: F2-14 32%, F2-2 30%, F2-1 26%, F2-67 11%. That is 3.6 effective orderings, and DFT moved 12% of the weight.
volume: 31.53 Å³/atom, spread 0.05 (31.53)
r²SCAN+rVV10 gap: 0.867 eV, spread 0.112 (0.886)
r²SCAN+rVV10 direct gap: 0.895 eV, spread 0.120 (0.918)
net moment: 0.185 μB/atom
mean inverse hole mass: 0.15 per electron mass, spread 0.04 (0.14)
mean inverse electron mass: 0.02 per electron mass, spread 0.01 (0.02)

Polymorph F2 at 1200 K: F2-14 35%, F2-2 27%, F2-1 21%, F2-67 17%. That is 3.7 effective orderings, and DFT moved 10% of the weight.
volume: 31.54 Å³/atom, spread 0.06 (31.54)
r²SCAN+rVV10 gap: 0.847 eV, spread 0.113 (0.865)
r²SCAN+rVV10 direct gap: 0.874 eV, spread 0.123 (0.894)
net moment: 0.185 μB/atom
mean inverse hole mass: 0.15 per electron mass, spread 0.04 (0.14)
mean inverse electron mass: 0.02 per electron mass, spread 0.01 (0.02)

Polymorph F2 at 1500 K: F2-14 35%, F2-67 29%, F2-2 21%, F2-1 14%. That is 3.6 effective orderings, and DFT moved 6.9% of the weight.
volume: 31.57 Å³/atom, spread 0.07 (31.57)
r²SCAN+rVV10 gap: 0.816 eV, spread 0.109 (0.829)
r²SCAN+rVV10 direct gap: 0.839 eV, spread 0.120 (0.854)
net moment: 0.185 μB/atom
mean inverse hole mass: 0.14 per electron mass, spread 0.05 (0.14)
mean inverse electron mass: 0.02 per electron mass, spread 0.01 (0.02)

Polymorph F2 at 1800 K: F2-67 41%, F2-14 33%, F2-2 17%, F2-1 10%. That is 3.2 effective orderings, and DFT moved 4.7% of the weight.
volume: 31.59 Å³/atom, spread 0.08 (31.59)
r²SCAN+rVV10 gap: 0.793 eV, spread 0.102 (0.802)
r²SCAN+rVV10 direct gap: 0.813 eV, spread 0.113 (0.823)
net moment: 0.185 μB/atom
mean inverse hole mass: 0.14 per electron mass, spread 0.05 (0.13)
mean inverse electron mass: 0.02 per electron mass, spread 0.00 (0.02)

Polymorph S32, which is taken as one ordered structure:
volume: 31.58 Å³/atom
r²SCAN+rVV10 gap: 1.048 eV
r²SCAN+rVV10 direct gap: 1.094 eV
net moment: 0.185 μB/atom
mean inverse hole mass: 0.19 per electron mass
mean inverse electron mass: 0.14 per electron mass

Polymorph F2-5 at 100 K, from its state F2-5 alone, its lowest in free energy:
volume: 31.29 Å³/atom
r²SCAN+rVV10 gap: 0.729 eV
r²SCAN+rVV10 direct gap: 0.779 eV
net moment: 0.185 μB/atom
mean inverse hole mass: 0.27 per electron mass
mean inverse electron mass: 0.04 per electron mass

Polymorph F2-5 at 200 K, from its state F2-5 alone, its lowest in free energy:
volume: 31.29 Å³/atom
r²SCAN+rVV10 gap: 0.729 eV
r²SCAN+rVV10 direct gap: 0.779 eV
net moment: 0.185 μB/atom
mean inverse hole mass: 0.27 per electron mass
mean inverse electron mass: 0.04 per electron mass

Polymorph F2-5 at 300 K, from its state F2-5 alone, its lowest in free energy:
volume: 31.29 Å³/atom
r²SCAN+rVV10 gap: 0.729 eV
r²SCAN+rVV10 direct gap: 0.779 eV
net moment: 0.185 μB/atom
mean inverse hole mass: 0.27 per electron mass
mean inverse electron mass: 0.04 per electron mass

Polymorph F2-5 at 450 K, from its state F2-5 alone, its lowest in free energy:
volume: 31.29 Å³/atom
r²SCAN+rVV10 gap: 0.729 eV
r²SCAN+rVV10 direct gap: 0.779 eV
net moment: 0.185 μB/atom
mean inverse hole mass: 0.27 per electron mass
mean inverse electron mass: 0.04 per electron mass

Polymorph F2-5 at 600 K, from its state F2-5 alone, its lowest in free energy:
volume: 31.29 Å³/atom
r²SCAN+rVV10 gap: 0.729 eV
r²SCAN+rVV10 direct gap: 0.779 eV
net moment: 0.185 μB/atom
mean inverse hole mass: 0.27 per electron mass
mean inverse electron mass: 0.04 per electron mass

Polymorph F2-5 at 750 K, from its state F2-5 alone, its lowest in free energy:
volume: 31.29 Å³/atom
r²SCAN+rVV10 gap: 0.729 eV
r²SCAN+rVV10 direct gap: 0.779 eV
net moment: 0.185 μB/atom
mean inverse hole mass: 0.27 per electron mass
mean inverse electron mass: 0.04 per electron mass

Polymorph F2-5 at 900 K, from its state S68 alone, its lowest in free energy:
volume: 31.36 Å³/atom
r²SCAN+rVV10 gap: 0.849 eV
r²SCAN+rVV10 direct gap: 0.899 eV
net moment: 0.185 μB/atom
mean inverse hole mass: 0.17 per electron mass
mean inverse electron mass: 0.03 per electron mass

Polymorph F2-5 at 1050 K, from its state S68 alone, its lowest in free energy:
volume: 31.36 Å³/atom
r²SCAN+rVV10 gap: 0.849 eV
r²SCAN+rVV10 direct gap: 0.899 eV
net moment: 0.185 μB/atom
mean inverse hole mass: 0.17 per electron mass
mean inverse electron mass: 0.03 per electron mass

Polymorph F2-5 at 1200 K, from its state S68 alone, its lowest in free energy:
volume: 31.36 Å³/atom
r²SCAN+rVV10 gap: 0.849 eV
r²SCAN+rVV10 direct gap: 0.899 eV
net moment: 0.185 μB/atom
mean inverse hole mass: 0.17 per electron mass
mean inverse electron mass: 0.03 per electron mass

Polymorph F2-5 at 1500 K, from its state S68 alone, its lowest in free energy:
volume: 31.36 Å³/atom
r²SCAN+rVV10 gap: 0.849 eV
r²SCAN+rVV10 direct gap: 0.899 eV
net moment: 0.185 μB/atom
mean inverse hole mass: 0.17 per electron mass
mean inverse electron mass: 0.03 per electron mass

Polymorph F2-5 at 1800 K, from its state S68 alone, its lowest in free energy:
volume: 31.36 Å³/atom
r²SCAN+rVV10 gap: 0.849 eV
r²SCAN+rVV10 direct gap: 0.899 eV
net moment: 0.185 μB/atom
mean inverse hole mass: 0.17 per electron mass
mean inverse electron mass: 0.03 per electron mass

Polymorph S40, which is taken as one ordered structure:
volume: 32.07 Å³/atom
r²SCAN+rVV10 gap: 0.775 eV
r²SCAN+rVV10 direct gap: 0.782 eV
net moment: 0.185 μB/atom
mean inverse hole mass: 0.04 per electron mass
mean inverse electron mass: 0.04 per electron mass

Polymorph S28, which is taken as one ordered structure:
volume: 31.49 Å³/atom
r²SCAN+rVV10 gap: 0.861 eV
r²SCAN+rVV10 direct gap: 0.875 eV
net moment: 0.185 μB/atom
mean inverse hole mass: 0.12 per electron mass
mean inverse electron mass: 0.04 per electron mass

Polymorph S43, which is taken as one ordered structure:
volume: 31.44 Å³/atom
r²SCAN+rVV10 gap: 1.041 eV
r²SCAN+rVV10 direct gap: 1.065 eV
net moment: 0.185 μB/atom
mean inverse hole mass: 0.19 per electron mass
mean inverse electron mass: 0.07 per electron mass

Polymorph S147, which is taken as one ordered structure:
volume: 31.64 Å³/atom
r²SCAN+rVV10 gap: 0.552 eV
r²SCAN+rVV10 direct gap: 0.578 eV
net moment: 0.185 μB/atom
mean inverse hole mass: 0.16 per electron mass
mean inverse electron mass: 0.05 per electron mass

Polymorph S104, which is taken as one ordered structure:
volume: 32.31 Å³/atom
r²SCAN+rVV10 gap: 1.011 eV
r²SCAN+rVV10 direct gap: 1.022 eV
net moment: 0.185 μB/atom
mean inverse hole mass: 0.14 per electron mass
mean inverse electron mass: 0.04 per electron mass

Polymorph S193, which is taken as one ordered structure:
volume: 32.66 Å³/atom
r²SCAN+rVV10 gap: 0.836 eV
r²SCAN+rVV10 direct gap: 0.887 eV
net moment: 0.185 μB/atom
mean inverse hole mass: 0.24 per electron mass
mean inverse electron mass: 0.07 per electron mass

Polymorph S361, which is taken as one ordered structure:
volume: 31.85 Å³/atom
r²SCAN+rVV10 gap: 0.871 eV
r²SCAN+rVV10 direct gap: 0.912 eV
net moment: 0.185 μB/atom
mean inverse hole mass: 0.31 per electron mass
mean inverse electron mass: 0.07 per electron mass

Polymorph S388, which is taken as one ordered structure:
volume: 32.47 Å³/atom
r²SCAN+rVV10 gap: 0.765 eV
r²SCAN+rVV10 direct gap: 0.766 eV
net moment: 0.185 μB/atom
mean inverse hole mass: 0.07 per electron mass
mean inverse electron mass: 0.02 per electron mass

Polymorph S583, which is taken as one ordered structure:
volume: 32.22 Å³/atom
r²SCAN+rVV10 gap: 0.996 eV
r²SCAN+rVV10 direct gap: 1.056 eV
net moment: 0.185 μB/atom
mean inverse hole mass: 0.16 per electron mass
mean inverse electron mass: 0.04 per electron mass

Polymorph S337, which is taken as one ordered structure:
volume: 33.22 Å³/atom
r²SCAN+rVV10 gap: 0.558 eV
r²SCAN+rVV10 direct gap: 0.583 eV
net moment: 0.185 μB/atom
mean inverse hole mass: 0.22 per electron mass
mean inverse electron mass: 0.04 per electron mass

Polymorph F4-1, which is taken as one ordered structure:
volume: 33.02 Å³/atom
r²SCAN+rVV10 gap: 1.227 eV
r²SCAN+rVV10 direct gap: 1.273 eV
net moment: 0.185 μB/atom
mean inverse hole mass: 0.02 per electron mass
mean inverse electron mass: 0.06 per electron mass

The average r²SCAN+rVV10 gap of polymorph F1 at 900 K, as each ordering's share times its value:
F1-3: 0.4187 × 1.018 = 0.4263
F1-1: 0.4040 × 1.001 = 0.4045
F1-33: 0.0997 × 0.765 = 0.0763
F1-6: 0.0775 × 0.801 = 0.0621
The sum is 0.9692 over shares of 1.0000, which gives 0.969 eV.

The average r²SCAN+rVV10 gap of polymorph F2 at 300 K, as each ordering's share times its value:
F2-1: 0.8521 × 0.989 = 0.8431
F2-2: 0.1370 × 0.942 = 0.1290
F2-14: 0.0109 × 0.749 = 0.0081
The sum is 0.9802 over shares of 1.0000, which gives 0.980 eV.

The average r²SCAN+rVV10 gap of polymorph F2 at 900 K, as each ordering's share times its value:
F2-1: 0.3317 × 0.989 = 0.3282
F2-2: 0.3265 × 0.942 = 0.3074
F2-14: 0.2814 × 0.749 = 0.2108
F2-67: 0.0603 × 0.719 = 0.0434
The sum is 0.8897 over shares of 0.9999, which gives 0.890 eV.

The mean density of states of polymorph F1 at 300 K, per eV and atom, every 0.2 eV from -8 eV, with each ordering's valence top or Fermi level at 0:
0.00 0.00 0.00 0.00 0.00 0.00 0.00 0.00 0.01 0.40 1.16 0.27 0.00 0.15 0.45 0.31 0.14 0.31 0.27 0.04 0.26 0.33 0.42 0.77 0.95 1.18 1.21 1.21 1.28 1.41 1.38 1.47 1.55 1.70 1.72 1.59 1.43 0.73 0.14 0.10 0.26 0.02 0.00 0.00 0.02 0.37 0.16 0.12 0.12 0.13 0.01 0.00 0.00 0.00 0.00 0.00 0.00 0.00 0.00 0.01 0.04 0.16 0.37 0.30 0.53 0.69 0.84 0.94 1.02 1.08 1.12

The mean density of states of polymorph F1 at 900 K, per eV and atom, every 0.2 eV from -8 eV, with each ordering's valence top or Fermi level at 0:
0.00 0.00 0.00 0.00 0.00 0.00 0.00 0.00 0.15 0.67 0.84 0.17 0.02 0.18 0.44 0.29 0.19 0.28 0.23 0.07 0.23 0.34 0.48 0.81 1.02 1.17 1.20 1.23 1.30 1.39 1.37 1.47 1.55 1.67 1.74 1.59 1.33 0.66 0.17 0.11 0.23 0.02 0.00 0.00 0.06 0.34 0.17 0.10 0.12 0.12 0.01 0.00 0.00 0.00 0.00 0.00 0.00 0.00 0.03 0.06 0.06 0.17 0.31 0.30 0.53 0.70 0.85 0.95 1.02 1.09 1.10

The mean density of states of polymorph F2 at 300 K, per eV and atom, every 0.2 eV from -8 eV, with each ordering's valence top or Fermi level at 0:
0.00 0.00 0.00 0.00 0.00 0.00 0.00 0.00 0.02 0.42 1.07 0.33 0.01 0.06 0.38 0.39 0.13 0.24 0.30 0.13 0.09 0.21 0.28 0.61 1.01 1.12 1.12 0.99 1.10 1.26 1.35 1.40 1.51 1.62 1.66 1.66 1.56 1.30 0.72 0.39 0.18 0.01 0.00 0.00 0.02 0.26 0.31 0.06 0.09 0.09 0.08 0.01 0.00 0.00 0.00 0.00 0.00 0.00 0.00 0.01 0.03 0.12 0.11 0.29 0.36 0.43 0.64 0.83 0.96 1.10 1.13

The mean density of states of polymorph F2 at 900 K, per eV and atom, every 0.2 eV from -8 eV, with each ordering's valence top or Fermi level at 0:
0.00 0.00 0.00 0.00 0.00 0.00 0.00 0.00 0.15 0.71 0.79 0.19 0.04 0.14 0.39 0.34 0.15 0.24 0.26 0.11 0.10 0.26 0.34 0.69 1.04 1.13 1.11 1.05 1.16 1.28 1.35 1.42 1.54 1.61 1.69 1.64 1.47 1.12 0.64 0.30 0.17 0.01 0.00 0.01 0.08 0.29 0.23 0.09 0.07 0.08 0.06 0.00 0.00 0.00 0.00 0.00 0.00 0.00 0.00 0.01 0.06 0.10 0.16 0.30 0.37 0.50 0.70 0.87 1.01 1.12 1.13

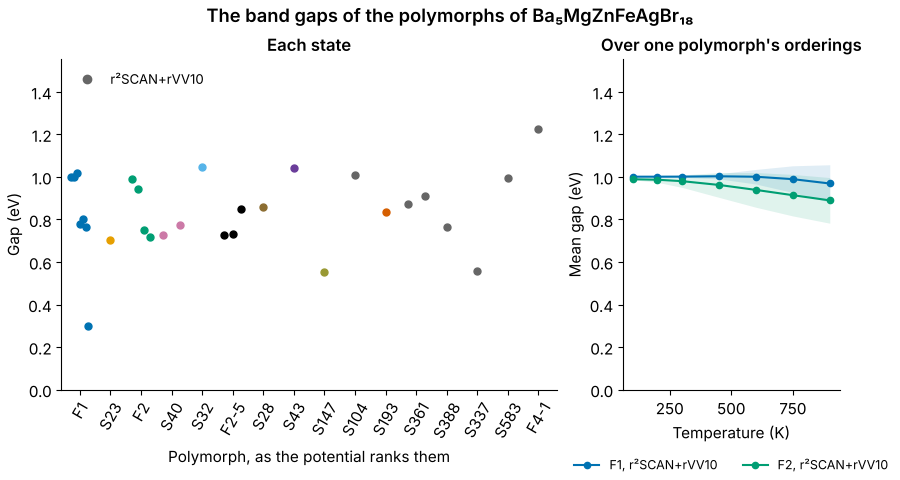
Left, the gaps of each polymorph's states that have DFT; in r²SCAN+rVV10 F1 has 0.30 to 1.02 eV, counting the cell that began quasirandom. Right, each polymorph with shared sites averaged over its own static orderings alone, with their spread shaded. In r²SCAN+rVV10 F1 has 1.00 eV at 300 K and 0.97 at 900 K; F2 has 0.98 eV at 300 K and 0.89 at 900 K.

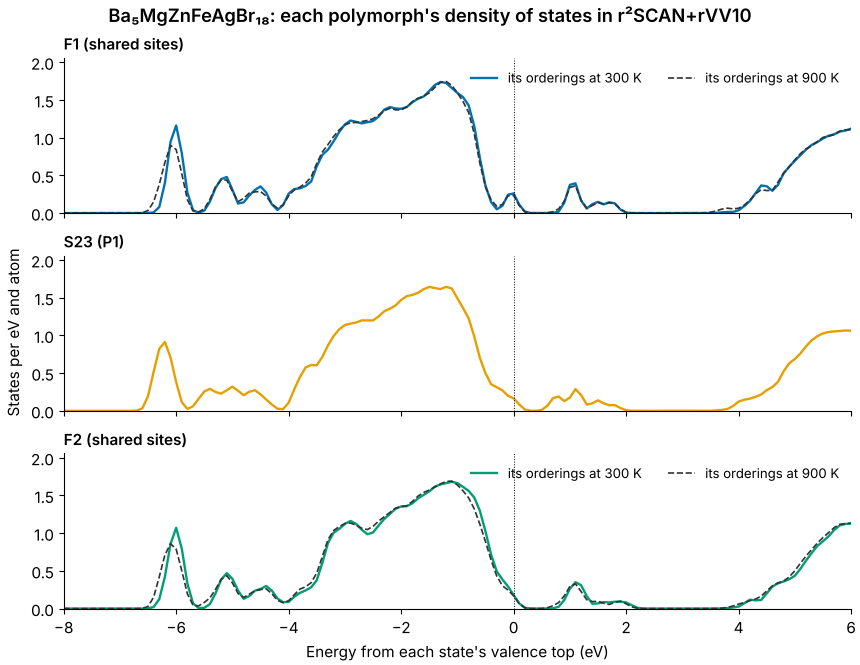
The density of states of F1, S23 and F2, the lowest 3 polymorphs in the potential at 300 K that have DFT. F1 and F2 are each averaged over its own static orderings, as weighted at 300 and 900 K. Each state's valence top is put at 0, and each is smeared by 0.1 eV.
